# Isotope shifts of the vibrations: Zr2Ti2Mn3Fe2Sn3F44, polymorph F1

The nominal charges in Zr2Ti2Mn3Fe2Sn3F44 are Zr +4, Ti +4, Mn +4, Fe +2, Sn +4 and F -1.

## Ordering F1-6 (P1)

It stands for 79% of the polymorph at 300 K. Its modes are its own, so what follows isn't averaged with other orderings.

The modes are from r²SCAN+rVV10 with a Hubbard U of 3.79 eV on Fe and 5.39 eV on Mn, in our DFT code. The log of the vibrations tells of the spins and the U.

Changing an isotope changes the masses and leaves the force constants alone, so the shifts show which atoms each line belongs to. The dynamical matrix was built again from the force constants that were calculated for the vibrations at Γ, with each of the elements below in turn given another mass, and modes were paired by the overlap of their eigenvectors. A star marks a pair whose squared overlap is under 0.7, where the new mass mixes neighbouring modes and the shift means little. The masses are physical constants.

| Element | Usual mass (amu) | Substituted mass (amu) |
| --- | --- | --- |
| Ti | 47.867 | 49.945 |
| Fe | 55.845 | 56.935 |
| Sn | 118.710 | 123.905 |

| cm⁻¹ | Symmetry | Ti's share (%), and shift with ⁵⁰Ti (cm⁻¹) | Fe's share (%), and shift with ⁵⁷Fe (cm⁻¹) | Sn's share (%), and shift with ¹²⁴Sn (cm⁻¹) |
| --- | --- | --- | --- | --- |
| 41.4 | A | 1, -0.01 | 1, 0.00 | 5, -0.04 |
| 51.6 | A | 6, -0.07 | 1, -0.01 | 21, -0.24 |
| 54.0 | A | 5, -0.06 | 3, -0.02 | 25, -0.29 |
| 58.4 | A | 5, -0.06 | 2, -0.01 | 10, -0.13 |
| 62.7 | A | 3, -0.04 | 3, -0.02 | 7, -0.10 |
| 64.5 | A | 5, -0.06 | 7, -0.04 | 17, -0.24 |
| 66.4 | A | 3, -0.04 | 2, -0.01 | 6, -0.09 |
| 68.7 | A | 3, -0.04 | 2, -0.01 | 11, -0.16 |
| 75.9 | A | 7, -0.12 | 7, -0.05 | 8, -0.13 |
| 76.6 | A | 1, -0.01 | 5, -0.04 | 13, -0.22 |
| 78.1 | A | 5, -0.09 | 3, -0.02 | 7, -0.11 |
| 82.6 | A | 2, -0.04 | 0, 0.00 | 12, -0.21 |
| 90.1 | A | 1, -0.03 | 2, -0.02 | 16, -0.34 |
| 90.9 | A | 5, -0.10 | 4, -0.04 | 15, -0.27 |
| 93.1 | A | 7, -0.13 | 6, -0.06 | 10, -0.19 |
| 97.4 | A | 2, -0.04 | 10, -0.10 | 18, -0.37 |
| 102.8 | A | 2, -0.05 | 15, -0.15 | 5, -0.10 |
| 107.8 | A | 3, -0.08 | 5, -0.05 | 11, -0.25 |
| 108.7 | A | 3, -0.06 | 2, -0.02 | 6, -0.13 |
| 113.7 | A | 3, -0.08 | 4, -0.04 | 3, -0.08 |
| 116.5 | A | 9, -0.22 | 6, -0.07 | 8, -0.21 |
| 118.0 | A | 4, -0.09 | 2, -0.02 | 6, -0.17 |
| 122.0 | A | 5, -0.14 | 6, -0.07 | 5, -0.14 |
| 123.1 | A | 3, -0.09 | 5, -0.06 | 8, -0.22 |
| 125.7 | A | 1, -0.03 | 3, -0.04 | 16, -0.43 |
| 131.9 | A | 1, -0.04 | 2, -0.03 | 10, -0.30 |
| 134.3 | A | 7, -0.19 | 1, -0.02 | 9, -0.26 |
| 136.6 | A | 0, -0.01 | 2, -0.02 | 7, -0.20 |
| 137.6 | A | 1, -0.03 | 1, -0.02 | 6, -0.16 |
| 138.5 | A | 2, -0.05 | 1, -0.02 | 5, -0.14 |
| 144.8 | A | 1, -0.03 | 1, -0.02 | 7, -0.23 |
| 148.7 | A | 2, -0.08 | 1, -0.01 | 4, -0.13 |
| 149.2 | A | 1, -0.04 | 2, -0.04 | 5, -0.16 |
| 152.3 | A | 1, -0.04 | 3, -0.04 | 13, -0.48 |
| 153.3 | A | 0, -0.01 | 2, -0.03 | 7, -0.24 |
| 154.5 | A | 1, -0.03 | 2, -0.04 | 9, -0.24 |
| 156.6 | A | 1, -0.04 | 1, -0.02 | 14, -0.46 |
| 158.9 | A | 1, -0.03 | 0, -0.01 | 4, -0.14 |
| 164.0 | A | 2, -0.06 | 1, -0.01 | 9, -0.31 |
| 165.2 | A | 2, -0.09 | 3, -0.04 | 8, -0.30 |
| 167.0 | A | 1, -0.05 | 0, -0.01 | 7, -0.21 |
| 170.1 | A | 1, -0.05 | 1, -0.02 | 5, -0.20 |
| 173.3 | A | 4, -0.16 | 2, -0.04 | 6, -0.22 |
| 174.2 | A | 4, -0.15 | 2, -0.03 | 2, -0.09 |
| 178.3 | A | 2, -0.09 | 1, -0.02 | 5, -0.20 |
| 179.2 | A | 1, -0.04 | 5, -0.09 | 3, -0.10 |
| 180.0 | A | 1, -0.04 | 1, -0.02 | 6, -0.24 |
| 185.3 | A | 1, -0.05 | 7, -0.12 | 5, -0.21 |
| 187.2 | A | 1, -0.03 | 3, -0.06 | 11, -0.44 |
| 188.7 | A | 1, -0.06 | 4, -0.07 | 7, -0.29 |
| 191.0 | A | 1, -0.06 | 1, -0.02 | 2, -0.09 |
| 191.9 | A | 1, -0.03 | 2, -0.03 | 4, -0.16 |
| 192.6 | A | 1, -0.06 | 4, -0.07 | 2, -0.09 |
| 193.6 | A | 3, -0.12 | 2, -0.05 | 4, -0.16 |
| 195.8 | A | 1, -0.05 | 5, -0.09 | 6, -0.27 |
| 200.5 | A | 1, -0.05 | 2, -0.04 | 14, -0.61 |
| 203.0 | A | 1, -0.05 | 7, -0.13 | 2, -0.08 |
| 204.1 | A | 7, -0.29 | 2, -0.04 | 5, -0.20 |
| 205.7 | A | 0, -0.02 | 1, -0.03 | 9, -0.42 |
| 206.8 | A | 1, -0.06 | 4, -0.08 | 3, -0.10 |
| 208.3 | A | 1, -0.05 | 8, -0.15 | 6, -0.28 |
| 210.8 | A | 1, -0.06 | 5, -0.09 | 2, -0.11 |
| 214.2 | A | 3, -0.13 | 3, -0.06 | 4, -0.18 |
| 216.1 | A | 1, -0.07 | 3, -0.06 | 7, -0.30 |
| 218.6 | A | 2, -0.11 | 3, -0.06 | 3, -0.15 |
| 220.3 | A | 4, -0.20 | 3, -0.06 | 5, -0.22 |
| 222.4 | A | 2, -0.08 | 4, -0.08 | 5, -0.21 |
| 226.6 | A | 3, -0.12 | 2, -0.04 | 3, -0.17 |
| 228.9 | A | 2, -0.11 | 2, -0.04 | 8, -0.38 |
| 232.8 | A | 3, -0.18 | 5, -0.11 | 3, -0.12 |
| 235.5 | A | 8, -0.44 | 2, -0.04 | 4, -0.18 |
| 236.2 | A | 4, -0.22 | 3, -0.06 | 2, -0.08 |
| 237.6 | A | 5, -0.23 | 2, -0.04 | 2, -0.09 |
| 240.8 | A | 2, -0.09 | 1, -0.02 | 4, -0.22 |
| 243.8 | A | 2, -0.11 | 2, -0.05 | 4, -0.21 |
| 245.8 | A | 1, -0.03 | 2, -0.04 | 4, -0.21 |
| 247.5 | A | 4, -0.20 | 2, -0.04 | 7, -0.38 |
| 248.8 | A | 3, -0.14 | 2, -0.05 | 4, -0.24 |
| 251.8 | A | 1, -0.09 | 8, -0.19 | 8, -0.52* |
| 252.1 | A | 4, -0.17 | 2, -0.04 | 11, -0.51* |
| 253.5 | A | 0, -0.02 | 1, -0.03 | 2, -0.11 |
| 260.1 | A | 3, -0.14 | 3, -0.07 | 6, -0.39 |
| 261.1 | A | 2, -0.09 | 2, -0.06 | 3, -0.14 |
| 262.8 | A | 0, -0.02 | 2, -0.05 | 3, -0.18 |
| 264.1 | A | 2, -0.11 | 1, -0.03 | 3, -0.16 |
| 265.7 | A | 2, -0.14 | 4, -0.11 | 7, -0.36 |
| 268.1 | A | 2, -0.12 | 5, -0.14 | 3, -0.18 |
| 270.6 | A | 3, -0.18 | 5, -0.14 | 10, -0.58 |
| 273.1 | A | 6, -0.38 | 8, -0.21 | 5, -0.26 |
| 277.2 | A | 3, -0.21 | 1, -0.03 | 4, -0.24 |
| 278.8 | A | 3, -0.15 | 1, -0.03 | 7, -0.39 |
| 281.0 | A | 2, -0.14 | 2, -0.06 | 1, -0.05 |
| 283.9 | A | 2, -0.10 | 3, -0.10 | 2, -0.12 |
| 287.3 | A | 2, -0.14 | 3, -0.09 | 4, -0.24 |
| 290.1 | A | 2, -0.14 | 10, -0.29 | 3, -0.17 |
| 290.9 | A | 2, -0.10 | 2, -0.06 | 4, -0.26 |
| 299.7 | A | 14, -0.89 | 10, -0.29 | 1, -0.09 |
| 301.5 | A | 6, -0.36 | 7, -0.20 | 5, -0.32 |
| 303.2 | A | 6, -0.39 | 4, -0.12 | 2, -0.11 |
| 307.8 | A | 4, -0.25 | 6, -0.17 | 8, -0.55 |
| 312.4 | A | 2, -0.13 | 4, -0.12 | 8, -0.50 |
| 314.1 | A | 6, -0.42 | 9, -0.26 | 4, -0.26 |
| 319.3 | A | 3, -0.16 | 2, -0.05 | 7, -0.48 |
| 324.7 | A | 1, -0.06 | 11, -0.36 | 2, -0.13 |
| 326.6 | A | 1, -0.08 | 3, -0.10 | 7, -0.46 |
| 334.7 | A | 1, -0.05 | 4, -0.12 | 4, -0.26 |
| 339.2 | A | 2, -0.12 | 24, -0.81 | 2, -0.11 |
| 342.9 | A | 2, -0.17 | 5, -0.16 | 4, -0.28 |
| 345.6 | A | 1, -0.07 | 9, -0.29 | 6, -0.43 |
| 356.1 | A | 4, -0.35 | 7, -0.23 | 1, -0.11 |
| 358.3 | A | 5, -0.37 | 1, -0.04 | 9, -0.63 |
| 365.3 | A | 12, -0.90 | 4, -0.13 | 2, -0.17 |
| 371.4 | A | 4, -0.25 | 5, -0.22 | 2, -0.14 |
| 375.1 | A | 1, -0.10 | 23, -0.98 | 1, -0.06 |
| 379.5 | A | 2, -0.19 | 25, -0.78 | 5, -0.41 |
| 389.9 | A | 5, -0.48 | 5, -0.20 | 3, -0.22 |
| 393.2 | A | 18, -1.53 | 1, -0.05 | 1, -0.09 |
| 396.8 | A | 9, -0.75 | 9, -0.34 | 2, -0.16 |
| 401.3 | A | 8, -0.73 | 11, -0.40 | 5, -0.46 |
| 402.6 | A | 5, -0.35 | 4, -0.16 | 4, -0.26 |
| 405.2 | A | 2, -0.14 | 3, -0.09 | 5, -0.43 |
| 410.7 | A | 1, -0.11 | 2, -0.07 | 4, -0.36 |
| 414.9 | A | 3, -0.31 | 7, -0.27 | 3, -0.21 |
| 420.9 | A | 4, -0.37 | 2, -0.06 | 1, -0.09 |
| 430.4 | A | 0, -0.02 | 6, -0.24 | 3, -0.26 |
| 440.0 | A | 0, -0.04 | 7, -0.31 | 0, -0.02 |
| 452.1 | A | 0, -0.01 | 3, -0.13 | 1, -0.07 |
| 462.2 | A | 0, -0.01 | 1, -0.06 | 1, -0.12 |
| 465.6 | A | 0, 0.00 | 1, -0.05 | 3, -0.30 |
| 470.9 | A | 0, -0.05 | 4, -0.20 | 1, -0.08 |
| 479.9 | A | 1, -0.07 | 3, -0.15 | 1, -0.12 |
| 482.6 | A | 0, 0.00 | 9, -0.44 | 1, -0.10 |
| 487.9 | A | 1, -0.06 | 3, -0.15 | 3, -0.32 |
| 491.6 | A | 0, -0.05 | 1, -0.04 | 1, -0.13 |
| 496.9 | A | 3, -0.34 | 3, -0.12 | 1, -0.15 |
| 502.0 | A | 2, -0.19 | 10, -0.50 | 0, -0.01 |
| 506.9 | A | 4, -0.51 | 1, -0.05 | 2, -0.18 |
| 509.9 | A | 13, -1.49 | 1, -0.04 | 1, -0.11 |
| 517.9 | A | 6, -1.20* | 0, -0.01 | 1, -0.10 |
| 519.3 | A | 15, -0.75* | 1, -0.06 | 1, -0.07 |
| 529.5 | A | 0, -0.01 | 0, -0.01 | 5, -0.51 |
| 534.9 | A | 2, -0.16 | 3, -0.18 | 1, -0.07 |
| 550.9 | A | 1, -0.07 | 1, -0.03 | 0, -0.03 |
| 562.4 | A | 1, -0.14 | 1, -0.07 | 1, -0.09 |
| 580.5 | A | 2, -0.31 | 0, -0.02 | 2, -0.27 |
| 591.8 | A | 1, -0.19 | 0, -0.02 | 5, -0.58 |
| 596.1 | A | 3, -1.29* | 1, -0.07 | 0, -0.02 |
| 599.0 | A | 23, -2.19* | 1, -0.05 | 0, -0.02 |
| 604.3 | A | 21, -2.87 | 0, -0.01 | 1, -0.07 |
| 609.5 | A | 23, -2.34 | 0, -0.01 | 1, -0.11 |
| 612.1 | A | 1, -0.14 | 0, -0.01 | 1, -0.07 |
| 616.1 | A | 4, -0.42 | 1, -0.08 | 1, -0.15 |
| 623.1 | A | 2, -0.22 | 0, -0.01 | 2, -0.29 |
| 637.9 | A | 1, -0.13 | 1, -0.04 | 1, -0.12 |
| 643.5 | A | 1, -0.06 | 0, -0.01 | 3, -0.40 |
| 662.2 | A | 7, -0.97 | 0, -0.02 | 1, -0.11 |
| 666.2 | A | 0, -0.03 | 0, 0.00 | 3, -0.43 |
| 674.8 | A | 1, -0.14 | 0, -0.01 | 13, -1.77 |
| 677.5 | A | 10, -1.41 | 0, -0.01 | 1, -0.10 |
| 685.0 | A | 0, -0.02 | 0, -0.01 | 13, -1.93 |
| 698.1 | A | 1, -0.16 | 0, 0.00 | 1, -0.13 |
| 714.4 | A | 0, -0.02 | 1, -0.04 | 0, -0.02 |
| 733.9 | A | 4, -0.64 | 0, -0.02 | 0, -0.05 |
| 745.1 | A | 24, -3.66 | 0, -0.01 | 0, -0.02 |
| 769.6 | A | 25, -3.87 | 0, -0.02 | 1, -0.08 |

For a small change of mass, or a mode that the element dominates, and unless the mode mixes with a near one of its own symmetry, a shift is close to ω[√(1 − s(1 − m/m′)) − 1], where m and m′ are the two masses and s is the element's share of the kinetic energy. That is exact for a diatomic molecule, and for any mode to first order in the change of mass. For the mode at 770 cm⁻¹ (A) with ⁵⁰Ti that is 769.6 × [√(1 − 0.247 × 0.0416) − 1] = -3.96 cm⁻¹, against -3.87 from the whole matrix. The shifts are harmonic, and leave out the change of volume and the disorder of a mixture of isotopes.

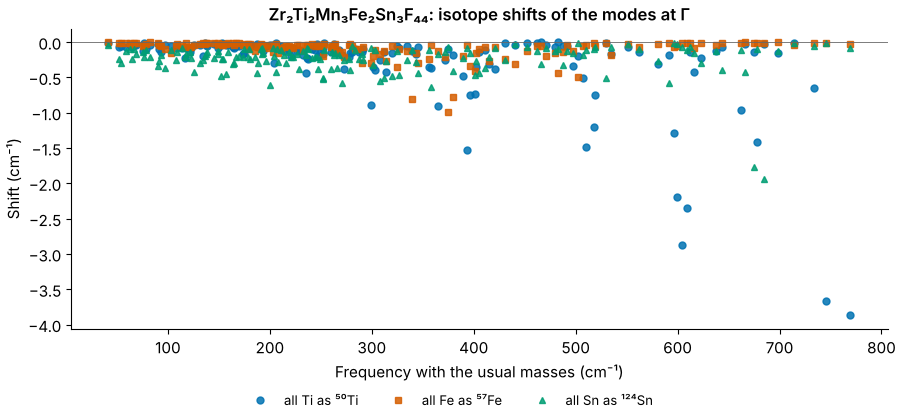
How far each real mode at Γ of ordering F1-6 (P1) moves when all atoms of one element are given another isotope's mass.

## Ordering F1-1 (P1)

It stands for 21% of the polymorph at 300 K. Its modes are its own, so what follows isn't averaged with other orderings.

The modes are from r²SCAN+rVV10 with a Hubbard U of 3.79 eV on Fe and 5.39 eV on Mn, in our DFT code. The log of the vibrations tells of the spins and the U.

Changing an isotope changes the masses and leaves the force constants alone, so the shifts show which atoms each line belongs to. The dynamical matrix was built again from the force constants that were calculated for the vibrations at Γ, with each of the elements below in turn given another mass, and modes were paired by the overlap of their eigenvectors. A star marks a pair whose squared overlap is under 0.7, where the new mass mixes neighbouring modes and the shift means little. The masses are physical constants.

| Element | Usual mass (amu) | Substituted mass (amu) |
| --- | --- | --- |
| Ti | 47.867 | 49.945 |
| Fe | 55.845 | 56.935 |
| Sn | 118.710 | 123.905 |

| cm⁻¹ | Symmetry | Ti's share (%), and shift with ⁵⁰Ti (cm⁻¹) | Fe's share (%), and shift with ⁵⁷Fe (cm⁻¹) | Sn's share (%), and shift with ¹²⁴Sn (cm⁻¹) |
| --- | --- | --- | --- | --- |
| 40.1 | A | 1, -0.01 | 1, 0.00 | 5, -0.04 |
| 51.4 | A | 6, -0.07 | 2, -0.01 | 36, -0.40 |
| 52.9 | A | 7, -0.09 | 1, -0.01 | 30, -0.35 |
| 60.2 | A | 3, -0.04 | 4, -0.02 | 2, -0.02 |
| 62.5 | A | 3, -0.04 | 6, -0.03 | 3, -0.04 |
| 65.2 | A | 2, -0.03 | 2, -0.01 | 10, -0.14 |
| 66.0 | A | 4, -0.05 | 6, -0.04 | 3, -0.04 |
| 68.9 | A | 3, -0.04 | 2, -0.01 | 17, -0.27 |
| 75.2 | A | 2, -0.03 | 4, -0.03 | 9, -0.15 |
| 75.8 | A | 7, -0.12 | 8, -0.06 | 9, -0.15 |
| 78.4 | A | 5, -0.09 | 3, -0.02 | 8, -0.14 |
| 83.4 | A | 2, -0.04 | 1, 0.00 | 10, -0.18 |
| 89.6 | A | 1, -0.02 | 3, -0.02 | 15, -0.31 |
| 91.2 | A | 5, -0.10 | 8, -0.07 | 9, -0.17 |
| 93.1 | A | 8, -0.15 | 3, -0.02 | 12, -0.23 |
| 98.1 | A | 1, -0.03 | 8, -0.08 | 19, -0.40 |
| 100.7 | A | 3, -0.08 | 15, -0.14 | 4, -0.09 |
| 106.5 | A | 5, -0.11 | 4, -0.04 | 11, -0.26 |
| 109.9 | A | 1, -0.04 | 2, -0.02 | 6, -0.15 |
| 113.2 | A | 1, -0.03 | 3, -0.04 | 4, -0.09 |
| 116.1 | A | 10, -0.26 | 11, -0.12 | 6, -0.16 |
| 117.7 | A | 5, -0.13 | 3, -0.03 | 6, -0.18 |
| 121.3 | A | 1, -0.02 | 2, -0.02 | 23, -0.61 |
| 121.9 | A | 4, -0.10 | 7, -0.08 | 5, -0.13 |
| 124.4 | A | 3, -0.07 | 3, -0.04 | 13, -0.33 |
| 130.1 | A | 0, -0.01 | 1, -0.01 | 28, -0.82 |
| 130.8 | A | 5, -0.13 | 1, -0.01 | 16, -0.43 |
| 134.9 | A | 1, -0.04 | 1, -0.02 | 3, -0.09 |
| 136.6 | A | 1, -0.02 | 2, -0.03 | 8, -0.23 |
| 139.0 | A | 2, -0.06 | 1, -0.01 | 5, -0.14 |
| 141.6 | A | 0, -0.01 | 1, -0.02 | 8, -0.25 |
| 146.8 | A | 3, -0.11 | 2, -0.03 | 9, -0.31 |
| 147.3 | A | 2, -0.04 | 2, -0.03 | 8, -0.24 |
| 151.8 | A | 2, -0.06 | 2, -0.03 | 12, -0.45 |
| 153.3 | A | 0, -0.01 | 1, -0.01 | 8, -0.24 |
| 154.5 | A | 1, -0.04 | 2, -0.03 | 8, -0.23 |
| 157.2 | A | 1, -0.04 | 1, -0.01 | 6, -0.20 |
| 159.4 | A | 2, -0.08 | 1, -0.02 | 5, -0.16 |
| 162.2 | A | 1, -0.05 | 2, -0.03 | 10, -0.35 |
| 164.2 | A | 1, -0.05 | 1, -0.01 | 13, -0.44 |
| 165.3 | A | 1, -0.04 | 1, -0.01 | 6, -0.21 |
| 169.4 | A | 1, -0.04 | 1, -0.02 | 5, -0.20 |
| 173.3 | A | 3, -0.10 | 3, -0.04 | 9, -0.35 |
| 174.1 | A | 5, -0.20 | 1, -0.02 | 3, -0.09 |
| 178.1 | A | 3, -0.14 | 2, -0.03 | 3, -0.12 |
| 178.8 | A | 2, -0.06 | 2, -0.04 | 3, -0.14 |
| 182.2 | A | 1, -0.02 | 3, -0.05 | 4, -0.14 |
| 184.6 | A | 1, -0.03 | 4, -0.08 | 6, -0.24 |
| 186.0 | A | 1, -0.05 | 6, -0.10 | 3, -0.13 |
| 188.3 | A | 1, -0.06 | 6, -0.10 | 2, -0.10 |
| 190.2 | A | 1, -0.06 | 3, -0.06 | 4, -0.23 |
| 191.3 | A | 1, -0.04 | 1, -0.02 | 8, -0.30 |
| 192.0 | A | 2, -0.08 | 1, -0.02 | 9, -0.36 |
| 193.0 | A | 2, -0.07 | 2, -0.03 | 3, -0.10 |
| 194.9 | A | 2, -0.08 | 5, -0.09 | 9, -0.36 |
| 199.5 | A | 3, -0.13 | 4, -0.07 | 7, -0.32 |
| 202.5 | A | 0, -0.02 | 4, -0.07 | 7, -0.32 |
| 204.1 | A | 4, -0.17 | 3, -0.07 | 6, -0.23 |
| 204.6 | A | 0, -0.01 | 10, -0.18 | 5, -0.20 |
| 206.1 | A | 1, -0.04 | 3, -0.06 | 2, -0.08 |
| 207.6 | A | 2, -0.07 | 5, -0.09 | 4, -0.19 |
| 210.4 | A | 2, -0.11 | 3, -0.06 | 4, -0.18 |
| 213.6 | A | 1, -0.03 | 3, -0.07 | 3, -0.12 |
| 214.6 | A | 1, -0.07 | 3, -0.05 | 3, -0.14 |
| 221.0 | A | 4, -0.20 | 4, -0.08 | 2, -0.08 |
| 221.6 | A | 6, -0.27 | 1, -0.03 | 3, -0.12 |
| 223.0 | A | 1, -0.04 | 3, -0.06 | 6, -0.31 |
| 226.9 | A | 2, -0.11 | 2, -0.03 | 6, -0.28 |
| 230.0 | A | 3, -0.15 | 3, -0.07 | 5, -0.23 |
| 230.8 | A | 9, -0.44 | 1, -0.01 | 2, -0.10 |
| 233.0 | A | 3, -0.15 | 1, -0.02 | 2, -0.09 |
| 236.3 | A | 4, -0.23 | 2, -0.04 | 5, -0.28 |
| 237.0 | A | 4, -0.21 | 1, -0.02 | 6, -0.32 |
| 240.5 | A | 1, -0.05 | 1, -0.02 | 5, -0.24 |
| 243.0 | A | 1, -0.04 | 2, -0.05 | 8, -0.43 |
| 244.9 | A | 1, -0.04 | 2, -0.04 | 16, -0.94 |
| 246.4 | A | 2, -0.11 | 1, -0.03 | 4, -0.21 |
| 248.8 | A | 2, -0.14 | 1, -0.03 | 9, -0.52 |
| 250.0 | A | 6, -0.30 | 5, -0.13 | 7, -0.28 |
| 252.1 | A | 4, -0.19 | 1, -0.03 | 8, -0.47 |
| 253.0 | A | 1, -0.05 | 1, -0.03 | 4, -0.14 |
| 256.9 | A | 3, -0.20 | 8, -0.19 | 3, -0.14 |
| 259.4 | A | 2, -0.08 | 1, -0.03 | 5, -0.26 |
| 260.7 | A | 1, -0.05 | 3, -0.07 | 1, -0.04 |
| 263.7 | A | 2, -0.14 | 1, -0.04 | 3, -0.18 |
| 264.5 | A | 0, -0.01 | 7, -0.18 | 6, -0.30 |
| 268.9 | A | 1, -0.06 | 5, -0.13 | 6, -0.32 |
| 271.1 | A | 4, -0.28 | 3, -0.12* | 1, -0.07 |
| 271.3 | A | 2, -0.11 | 8, -0.17* | 1, -0.07 |
| 275.0 | A | 4, -0.25 | 3, -0.07 | 4, -0.21 |
| 277.1 | A | 4, -0.22 | 3, -0.07 | 1, -0.08 |
| 279.6 | A | 1, -0.05 | 3, -0.08 | 2, -0.12 |
| 283.3 | A | 1, -0.08 | 5, -0.13 | 1, -0.07 |
| 286.1 | A | 4, -0.24 | 4, -0.12 | 3, -0.15 |
| 288.7 | A | 3, -0.20 | 3, -0.09 | 2, -0.14 |
| 290.0 | A | 1, -0.05 | 8, -0.21 | 2, -0.13 |
| 296.5 | A | 15, -0.92 | 10, -0.28 | 1, -0.06 |
| 299.3 | A | 2, -0.16 | 7, -0.21 | 4, -0.23 |
| 302.3 | A | 8, -0.52 | 3, -0.07 | 2, -0.15 |
| 305.9 | A | 7, -0.43 | 4, -0.12 | 4, -0.26 |
| 311.6 | A | 6, -0.39 | 7, -0.22 | 4, -0.25 |
| 317.8 | A | 1, -0.05 | 8, -0.26 | 1, -0.10 |
| 320.7 | A | 5, -0.34 | 2, -0.06 | 3, -0.19 |
| 323.7 | A | 1, -0.08 | 11, -0.34 | 1, -0.06 |
| 330.6 | A | 1, -0.08 | 6, -0.20 | 3, -0.17 |
| 336.6 | A | 1, -0.08 | 8, -0.27 | 2, -0.15 |
| 338.6 | A | 1, -0.07 | 1, -0.03 | 7, -0.49 |
| 341.1 | A | 1, -0.05 | 11, -0.40 | 5, -0.33 |
| 343.1 | A | 1, -0.04 | 12, -0.35 | 2, -0.13 |
| 346.8 | A | 3, -0.22 | 8, -0.27 | 3, -0.18 |
| 355.7 | A | 5, -0.41 | 8, -0.26 | 1, -0.10 |
| 364.9 | A | 14, -1.07 | 5, -0.19 | 1, -0.08 |
| 373.6 | A | 5, -0.39 | 13, -0.69 | 3, -0.21 |
| 376.2 | A | 1, -0.10 | 33, -1.06 | 1, -0.11 |
| 384.6 | A | 3, -0.28 | 12, -0.40 | 1, -0.11 |
| 387.6 | A | 4, -0.38 | 4, -0.12 | 5, -0.37 |
| 394.5 | A | 17, -1.36 | 6, -0.24 | 2, -0.20 |
| 396.7 | A | 6, -0.76 | 6, -0.18 | 6, -0.50 |
| 398.9 | A | 13, -0.89 | 3, -0.09 | 2, -0.16 |
| 407.6 | A | 2, -0.16 | 3, -0.12 | 3, -0.22 |
| 411.8 | A | 2, -0.23 | 3, -0.10 | 1, -0.06 |
| 412.7 | A | 2, -0.18 | 5, -0.18 | 2, -0.17 |
| 416.1 | A | 5, -0.46 | 2, -0.06 | 1, -0.04 |
| 426.3 | A | 0, -0.02 | 3, -0.13 | 3, -0.28 |
| 429.5 | A | 0, -0.04 | 4, -0.14 | 1, -0.05 |
| 437.5 | A | 0, -0.02 | 1, -0.04 | 1, -0.10 |
| 445.9 | A | 0, -0.03 | 9, -0.40 | 1, -0.05 |
| 456.2 | A | 0, -0.01 | 1, -0.05 | 2, -0.21 |
| 464.8 | A | 0, -0.01 | 6, -0.28 | 1, -0.13 |
| 474.1 | A | 0, -0.02 | 3, -0.14 | 1, -0.07 |
| 477.7 | A | 0, -0.03 | 13, -0.61 | 1, -0.12 |
| 480.1 | A | 1, -0.08 | 3, -0.13 | 1, -0.13 |
| 487.3 | A | 1, -0.07 | 2, -0.08 | 1, -0.07 |
| 492.8 | A | 1, -0.13 | 8, -0.37 | 1, -0.12 |
| 497.4 | A | 0, -0.02 | 6, -0.29 | 1, -0.12 |
| 501.7 | A | 5, -0.64 | 4, -0.16 | 0, -0.03 |
| 506.3 | A | 7, -0.95 | 1, -0.03 | 0, -0.03 |
| 507.5 | A | 5, -0.39 | 1, -0.02 | 1, -0.08 |
| 514.5 | A | 3, -0.87* | 0, -0.01 | 2, -0.20 |
| 516.8 | A | 20, -1.45* | 1, -0.06 | 0, -0.05 |
| 530.3 | A | 0, 0.00 | 0, -0.01 | 5, -0.52 |
| 535.2 | A | 1, -0.15 | 4, -0.18 | 0, -0.05 |
| 548.9 | A | 1, -0.07 | 1, -0.05 | 0, -0.05 |
| 561.0 | A | 1, -0.12 | 2, -0.08 | 1, -0.09 |
| 578.9 | A | 2, -0.27 | 0, -0.01 | 4, -0.47 |
| 593.4 | A | 3, -0.54 | 0, -0.02 | 2, -0.31 |
| 597.0 | A | 2, -0.59* | 1, -0.06 | 1, -0.17 |
| 598.7 | A | 8, -1.17* | 1, -0.07 | 2, -0.20 |
| 602.8 | A | 33, -4.02 | 0, 0.00 | 0, -0.05 |
| 605.0 | A | 26, -2.72 | 0, 0.00 | 1, -0.14 |
| 613.4 | A | 2, -0.21 | 0, -0.01 | 1, -0.10 |
| 615.6 | A | 3, -0.32 | 1, -0.08 | 3, -0.36 |
| 621.8 | A | 2, -0.18 | 0, -0.01 | 4, -0.47 |
| 637.6 | A | 1, -0.08 | 1, -0.06 | 3, -0.35 |
| 640.5 | A | 1, -0.07 | 0, -0.03 | 2, -0.34 |
| 653.5 | A | 0, -0.02 | 0, 0.00 | 9, -1.22 |
| 661.0 | A | 6, -0.88 | 0, -0.02 | 1, -0.09 |
| 672.9 | A | 1, -0.07 | 0, -0.02 | 15, -2.14 |
| 676.8 | A | 10, -1.48 | 0, -0.01 | 0, -0.08 |
| 682.9 | A | 0, -0.05 | 0, -0.02 | 14, -1.98 |
| 704.1 | A | 1, -0.09 | 0, 0.00 | 0, -0.04 |
| 714.5 | A | 0, -0.01 | 1, -0.04 | 0, -0.03 |
| 734.9 | A | 3, -0.47 | 0, -0.01 | 0, -0.06 |
| 750.6 | A | 25, -3.82 | 0, -0.01 | 0, -0.02 |
| 774.6 | A | 26, -4.09 | 0, -0.03 | 1, -0.08 |

For a small change of mass, or a mode that the element dominates, and unless the mode mixes with a near one of its own symmetry, a shift is close to ω[√(1 − s(1 − m/m′)) − 1], where m and m′ are the two masses and s is the element's share of the kinetic energy. That is exact for a diatomic molecule, and for any mode to first order in the change of mass. For the mode at 775 cm⁻¹ (A) with ⁵⁰Ti that is 774.6 × [√(1 − 0.258 × 0.0416) − 1] = -4.17 cm⁻¹, against -4.09 from the whole matrix. The shifts are harmonic, and leave out the change of volume and the disorder of a mixture of isotopes.

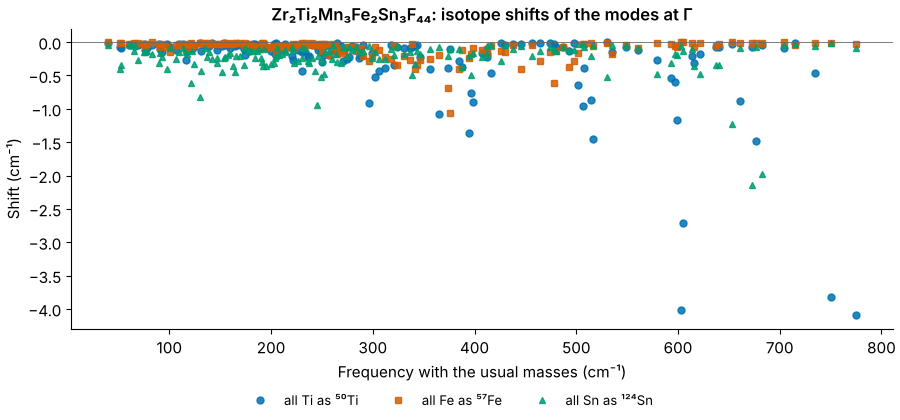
How far each real mode at Γ of ordering F1-1 (P1) moves when all atoms of one element are given another isotope's mass.
